# Infrared spectrum and reflectivity: In4TeCl16, polymorph S8

The nominal charges in In4TeCl16 are In +3, Te +4 and Cl -1.

## The lines

A vibration absorbs infrared light if it moves charge. Its dipole p is the sum over the atoms of the Born charge times the mass-weighted eigenvector over the root of the mass. The modes are from r²SCAN+rVV10 and the Born charges from r²SCAN, both in our DFT code. A line's strength, averaged over directions, is 974.88 |p|² in km/mol of cells, with p in e/√amu. For the strongest, at 283 cm⁻¹ (B), that is 974.88 × 0.75909 = 740.0 km/mol, or 370.0 for each of the cell's 2 formula units.

| cm⁻¹ | µm | Symmetry | Strength (km/mol per formula unit) | Share of all (%) | Share along x, y, z (%) | Kinetic energy and motion |
| --- | --- | --- | --- | --- | --- | --- |
| 16.7 | 598.3 | A (∥ b) | 0.0256 | 0.0 | 0 100 0 | Cl 51%, Te 34%, In 15% |
| 17.8 | 562.6 | B (⊥ b) | 0.0047 | 0.0 | 0 0 100 | In 52%, Cl 48% |
| 18.6 | 537.7 | B (⊥ b) | 0.807 | 0.0 | 0 0 100 | Cl 48%, Te 39% |
| 18.8 | 531.8 | A (∥ b) | 0.0034 | 0.0 | 0 100 0 | In 53%, Cl 46% |
| 31.8 | 314.9 | A (∥ b) | 0.0033 | 0.0 | 0 100 0 | Cl 52%, In 45% |
| 33.4 | 299.2 | B (⊥ b) | 0.0122 | 0.0 | 43 0 57 | Cl 79%, Te 16% |
| 36.5 | 273.9 | B (⊥ b) | 0.0132 | 0.0 | 3 0 97 | Cl 62%, In 33% |
| 37.1 | 269.9 | B (⊥ b) | 0.147 | 0.0 | 1 0 99 | Cl 50%, Te 31%, In 19% |
| 37.7 | 265.1 | A (∥ b) | 0.0004 | 0.0 | 0 100 0 | In 55%, Cl 45% |
| 42.9 | 232.8 | B (⊥ b) | 0.418 | 0.0 | 3 0 97 | Cl 69%, In 16% |
| 44.3 | 225.8 | A (∥ b) | 0.0429 | 0.0 | 0 100 0 | In 63%, Cl 37% |
| 47.2 | 212.0 | B (⊥ b) | 10.7 | 0.3 | 2 0 98 | Cl 57%, In 38% |
| 49.0 | 203.9 | B (⊥ b) | 2.24 | 0.1 | 0 0 100 | In 53%, Cl 46% |
| 51.4 | 194.6 | A (∥ b) | 0.0479 | 0.0 | 0 100 0 | In 57%, Cl 43% |
| 52.9 | 189.2 | B (⊥ b) | 1.52 | 0.0 | 2 0 98 | Cl 85% |
| 54.0 | 185.2 | B (⊥ b) | 33.9 | 1.0 | 0 0 100 | Cl 91% |
| 59.8 | 167.3 | A (∥ b) | 0.0022 | 0.0 | 0 100 0 | Cl 75%, Te 23% |
| 66.1 | 151.3 | A (∥ b) | 0.0964 | 0.0 | 0 100 0 | Cl 97% |
| 68.2 | 146.7 | B (⊥ b) | 0.381 | 0.0 | 0 0 100 | In 85% |
| 68.2 | 146.6 | A (∥ b) | 0.0076 | 0.0 | 0 100 0 | In 86% |
| 73.6 | 135.9 | B (⊥ b) | 0.0259 | 0.0 | 2 0 98 | Cl 67%, Te 33% |
| 77.3 | 129.4 | A (∥ b) | 0.0816 | 0.0 | 0 100 0 | Cl 72%, Te 27% |
| 82.4 | 121.3 | A (∥ b) | 0.218 | 0.0 | 0 100 0 | Cl 80%, In 19% |
| 83.0 | 120.5 | B (⊥ b) | 0.111 | 0.0 | 14 0 86 | Cl 81%, In 18% |
| 84.0 | 119.0 | B (⊥ b) | 0.290 | 0.0 | 12 0 88 | Cl 88% |
| 84.1 | 118.9 | A (∥ b) | 0.195 | 0.0 | 0 100 0 | In 61%, Cl 39% |
| 85.0 | 117.6 | B (⊥ b) | 0.105 | 0.0 | 45 0 55 | Cl 79%, In 16% |
| 85.9 | 116.4 | A (∥ b) | 0.0054 | 0.0 | 0 100 0 | Cl 94% |
| 86.0 | 116.3 | B (⊥ b) | 0.363 | 0.0 | 4 0 96 | Cl 50%, In 50% |
| 87.5 | 114.3 | A (∥ b) | 0.0524 | 0.0 | 0 100 0 | Cl 99% |
| 89.3 | 112.0 | B (⊥ b) | 0.248 | 0.0 | 87 0 13 | Cl 52%, Te 47% |
| 91.4 | 109.4 | A (∥ b) | 0.0701 | 0.0 | 0 100 0 | Cl 92% |
| 91.6 | 109.2 | B (⊥ b) | 0.0396 | 0.0 | 100 0 0 | Cl 96% |
| 95.7 | 104.5 | A (∥ b) | 0.0369 | 0.0 | 0 100 0 | Cl 68%, In 32% |
| 97.8 | 102.3 | B (⊥ b) | 1.30 | 0.0 | 75 0 25 | Cl 54%, In 45% |
| 97.9 | 102.1 | A (∥ b) | 0.102 | 0.0 | 0 100 0 | Cl 55%, In 45% |
| 98.5 | 101.5 | B (⊥ b) | 2.19 | 0.1 | 94 0 6 | Cl 74%, In 26% |
| 98.9 | 101.1 | B (⊥ b) | 7.80 | 0.2 | 100 0 0 | Cl 88% |
| 100.1 | 99.9 | A (∥ b) | 0.233 | 0.0 | 0 100 0 | Cl 95% |
| 101.3 | 98.7 | A (∥ b) | 0.0178 | 0.0 | 0 100 0 | Cl 95% |
| 102.6 | 97.5 | B (⊥ b) | 2.40 | 0.1 | 63 0 37 | Cl 84% |
| 107.9 | 92.7 | A (∥ b) | 0.196 | 0.0 | 0 100 0 | Cl 87% |
| 109.0 | 91.7 | A (∥ b) | 2.55 | 0.1 | 0 100 0 | Cl 90% |
| 110.1 | 90.9 | B (⊥ b) | 5.18 | 0.2 | 4 0 96 | Cl 88% |
| 114.1 | 87.7 | B (⊥ b) | 0.590 | 0.0 | 32 0 68 | Cl 90% |
| 117.1 | 85.4 | B (⊥ b) | 286 | 8.7 | 0 0 100 | Cl 80%, In 19% |
| 117.8 | 84.9 | A (∥ b) | 193 | 5.9 | 0 100 0 | Cl 81%, In 19% |
| 118.1 | 84.7 | A (∥ b) | 12.5 | 0.4 | 0 100 0 | Cl 81%, In 18% |
| 118.1 | 84.7 | B (⊥ b) | 18.1 | 0.5 | 0 0 100 | Cl 80%, In 20% |
| 119.8 | 83.5 | A (∥ b) | 30.9 | 0.9 | 0 100 0 | Cl 96% |
| 122.5 | 81.7 | B (⊥ b) | 62.4 | 1.9 | 2 0 98 | Cl 92% |
| 125.1 | 80.0 | A (∥ b) | 0.500 | 0.0 | 0 100 0 | Cl 97% |
| 126.2 | 79.3 | B (⊥ b) | 76.3 | 2.3 | 1 0 99 | Cl 75%, Te 24% |
| 131.3 | 76.2 | A (∥ b) | 0.115 | 0.0 | 0 100 0 | In 80%, Cl 20% |
| 131.3 | 76.1 | B (⊥ b) | 0.674 | 0.0 | 0 0 100 | In 81%, Cl 19% |
| 131.5 | 76.0 | A (∥ b) | 0.607 | 0.0 | 0 100 0 | In 81%, Cl 19% |
| 131.5 | 76.0 | B (⊥ b) | 1.09 | 0.0 | 0 0 100 | In 80%, Cl 20% |
| 133.7 | 74.8 | B (⊥ b) | 15.4 | 0.5 | 0 0 100 | Cl 90% |
| 135.5 | 73.8 | B (⊥ b) | 52.1 | 1.6 | 0 0 100 | Cl 70%, In 29% |
| 136.4 | 73.3 | A (∥ b) | 0.0002 | 0.0 | 0 100 0 | Cl 92% |
| 137.9 | 72.5 | B (⊥ b) | 24.4 | 0.7 | 1 0 99 | Cl 70%, In 28% |
| 138.1 | 72.4 | A (∥ b) | 0.0018 | 0.0 | 0 100 0 | In 58%, Cl 42% |
| 142.3 | 70.3 | A (∥ b) | 1.86 | 0.1 | 0 100 0 | Cl 93% |
| 144.5 | 69.2 | A (∥ b) | 2.77 | 0.1 | 0 100 0 | Cl 90% |
| 146.5 | 68.3 | B (⊥ b) | 0.265 | 0.0 | 92 0 8 | Cl 84%, In 16% |
| 146.8 | 68.1 | A (∥ b) | 0.597 | 0.0 | 0 100 0 | Cl 77%, Te 22% |
| 177.7 | 56.3 | B (⊥ b) | 0.0186 | 0.0 | 51 0 49 | Cl 100% |
| 178.6 | 56.0 | B (⊥ b) | 0.985 | 0.0 | 0 0 100 | Cl 100% |
| 178.7 | 56.0 | A (∥ b) | 1.55 | 0.0 | 0 100 0 | Cl 100% |
| 179.1 | 55.8 | A (∥ b) | 2.82 | 0.1 | 0 100 0 | Cl 99% |
| 181.3 | 55.2 | A (∥ b) | 0.672 | 0.0 | 0 100 0 | Cl 99% |
| 184.3 | 54.2 | B (⊥ b) | 0.210 | 0.0 | 96 0 4 | Cl 99% |
| 185.6 | 53.9 | A (∥ b) | 21.6 | 0.7 | 0 100 0 | Cl 88% |
| 189.4 | 52.8 | A (∥ b) | 16.4 | 0.5 | 0 100 0 | Cl 87% |
| 190.6 | 52.5 | B (⊥ b) | 0.0804 | 0.0 | 45 0 55 | Cl 95% |
| 211.2 | 47.3 | B (⊥ b) | 11.6 | 0.4 | 0 0 100 | Cl 96% |
| 212.0 | 47.2 | A (∥ b) | 215 | 6.5 | 0 100 0 | Cl 97% |
| 214.6 | 46.6 | B (⊥ b) | 227 | 6.9 | 0 0 100 | Cl 96% |
| 216.3 | 46.2 | A (∥ b) | 0.450 | 0.0 | 0 100 0 | Cl 97% |
| 222.7 | 44.9 | B (⊥ b) | 1.78 | 0.1 | 66 0 34 | Cl 90% |
| 222.8 | 44.9 | A (∥ b) | 0.149 | 0.0 | 0 100 0 | Cl 97% |
| 227.4 | 44.0 | B (⊥ b) | 0.429 | 0.0 | 20 0 80 | Cl 86% |
| 229.4 | 43.6 | B (⊥ b) | 73.8 | 2.2 | 2 0 98 | Cl 84% |
| 230.2 | 43.4 | A (∥ b) | 7.52 | 0.2 | 0 100 0 | Cl 97% |
| 234.1 | 42.7 | A (∥ b) | 14.2 | 0.4 | 0 100 0 | Cl 77%, In 23% |
| 234.2 | 42.7 | B (⊥ b) | 349 | 10.6 | 1 0 99 | Cl 78%, In 20% |
| 234.6 | 42.6 | A (∥ b) | 94.6 | 2.9 | 0 100 0 | Cl 82%, In 18% |
| 235.9 | 42.4 | B (⊥ b) | 4.91 | 0.1 | 5 0 95 | Cl 81%, In 19% |
| 237.2 | 42.2 | A (∥ b) | 359 | 10.9 | 0 100 0 | Cl 78%, In 22% |
| 237.9 | 42.0 | B (⊥ b) | 50.4 | 1.5 | 2 0 98 | Cl 79%, In 19% |
| 244.0 | 41.0 | B (⊥ b) | 314 | 9.5 | 26 0 74 | Cl 72%, Te 25%; stretches Te–Cl |
| 250.0 | 40.0 | A (∥ b) | 0.226 | 0.0 | 0 100 0 | Cl 98%; stretches Te–Cl |
| 252.4 | 39.6 | A (∥ b) | 20.8 | 0.6 | 0 100 0 | Cl 96%; stretches Te–Cl |
| 253.0 | 39.5 | A (∥ b) | 0.190 | 0.0 | 0 100 0 | Cl 87% |
| 253.2 | 39.5 | B (⊥ b) | 5.47 | 0.2 | 6 0 94 | Cl 86% |
| 254.6 | 39.3 | A (∥ b) | 2.51 | 0.1 | 0 100 0 | Cl 74%, In 26% |
| 256.5 | 39.0 | A (∥ b) | 0.0174 | 0.0 | 0 100 0 | Cl 78%, In 22% |
| 256.7 | 38.9 | B (⊥ b) | 7.30 | 0.2 | 11 0 89 | Cl 76%, In 24% |
| 261.9 | 38.2 | B (⊥ b) | 4.51 | 0.1 | 17 0 83 | Cl 75%, In 24% |
| 262.6 | 38.1 | A (∥ b) | 1.28 | 0.0 | 0 100 0 | Cl 75%, In 25% |
| 267.1 | 37.4 | B (⊥ b) | 0.0028 | 0.0 | 27 0 73 | Cl 78%, In 22% |
| 268.5 | 37.2 | B (⊥ b) | 1.19 | 0.0 | 97 0 3 | Cl 99% |
| 271.0 | 36.9 | A (∥ b) | 0.0831 | 0.0 | 0 100 0 | Cl 99% |
| 273.2 | 36.6 | A (∥ b) | 0.0029 | 0.0 | 0 100 0 | Cl 98% |
| 273.6 | 36.6 | A (∥ b) | 0.0013 | 0.0 | 0 100 0 | Cl 98% |
| 273.7 | 36.5 | B (⊥ b) | 0.440 | 0.0 | 39 0 61 | Cl 100% |
| 274.0 | 36.5 | B (⊥ b) | 0.0653 | 0.0 | 87 0 13 | Cl 100% |
| 274.1 | 36.5 | A (∥ b) | 1.41 | 0.0 | 0 100 0 | Cl 99% |
| 276.5 | 36.2 | B (⊥ b) | 0.336 | 0.0 | 84 0 16 | Cl 90% |
| 282.8 | 35.4 | A (∥ b) | 0.449 | 0.0 | 0 100 0 | Cl 71%, In 29% |
| 282.9 | 35.4 | B (⊥ b) | 370 | 11.2 | 97 0 3 | Cl 62%, In 37% |
| 286.7 | 34.9 | B (⊥ b) | 8.86 | 0.3 | 98 0 2 | Cl 80%, In 20% |
| 286.9 | 34.9 | A (∥ b) | 0.231 | 0.0 | 0 100 0 | Cl 82%, In 18% |
| 288.3 | 34.7 | B (⊥ b) | 14.8 | 0.4 | 93 0 7 | Cl 78%, In 22% |
| 288.5 | 34.7 | B (⊥ b) | 0.943 | 0.0 | 48 0 52 | Cl 79%, In 21% |
| 288.6 | 34.7 | A (∥ b) | 0.0003 | 0.0 | 0 100 0 | Cl 82%, In 18% |
| 290.7 | 34.4 | B (⊥ b) | 1.59 | 0.0 | 32 0 68 | Cl 72%, In 27% |
| 290.8 | 34.4 | A (∥ b) | 0 | 0.0 | 0 100 0 | Cl 77%, In 23% |
| 303.2 | 33.0 | A (∥ b) | 0.0384 | 0.0 | 0 100 0 | Cl 59%, In 41% |
| 337.7 | 29.6 | B (⊥ b) | 0.0130 | 0.0 | 30 0 70 | Cl 76%, Te 24%; stretches Te–Cl |
| 352.0 | 28.4 | A (∥ b) | 97.7 | 3.0 | 0 100 0 | Cl 81%, Te 19%; stretches Te–Cl |
| 352.1 | 28.4 | B (⊥ b) | 128 | 3.9 | 86 0 14 | Cl 72%, Te 27%; stretches Te–Cl |
| 355.3 | 28.1 | A (∥ b) | 1.10 | 0.0 | 0 100 0 | Cl 81%, Te 19%; stretches Te–Cl |

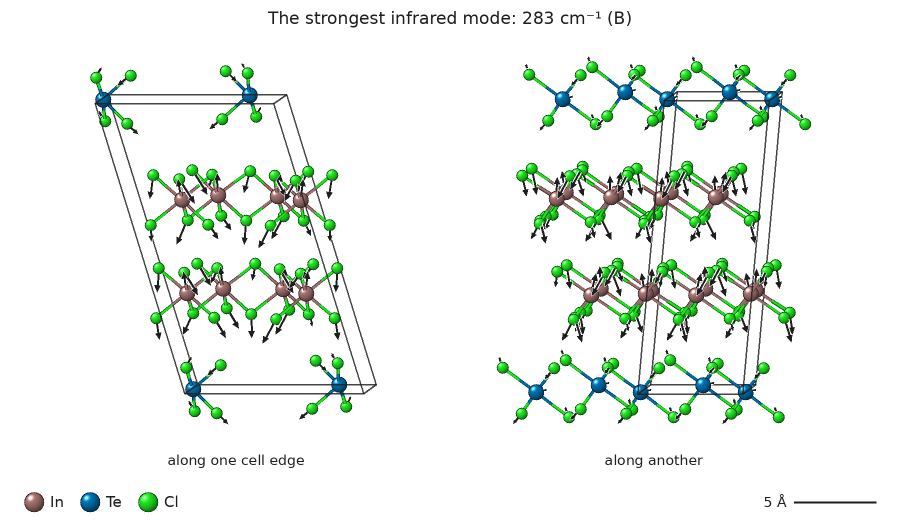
The strongest infrared mode of polymorph S8 of In4TeCl16, at 283 cm⁻¹ (B). Its kinetic energy and motion: Cl 62%, In 37%. The arrows give the atoms' displacements, much enlarged and seen along two edges of the cell. Those under 15% of the largest are left out.

## The spectrum

A line's oscillator tensor is S(αβ) = 4π(e²/4πε₀) p(α) p(β)/V, with e²/4πε₀ = 14.400 eV Å and V = 1261.20 Å³, times 521.47² to put it in cm⁻². With ε∞, from the permittivity's run, in the last row:

| cm⁻¹ | S xx | yy | zz | yz | xz | xy |
| --- | --- | --- | --- | --- | --- | --- |
| 16.7 | 0 | 2 | 0 | 0 | 0 | 0 |
| 17.8 | 0 | 0 | 0 | 0 | 0 | 0 |
| 18.6 | 0 | 0 | 64 | 0 | -4 | 0 |
| 18.8 | 0 | 0 | 0 | 0 | 0 | 0 |
| 31.8 | 0 | 0 | 0 | 0 | 0 | 0 |
| 33.4 | 0 | 0 | 1 | 0 | 0 | 0 |
| 36.5 | 0 | 0 | 1 | 0 | 0 | 0 |
| 37.1 | 0 | 0 | 12 | 0 | 1 | 0 |
| 37.7 | 0 | 0 | 0 | 0 | 0 | 0 |
| 42.9 | 1 | 0 | 32 | 0 | -6 | 0 |
| 44.3 | 0 | 3 | 0 | 0 | 0 | 0 |
| 47.2 | 17 | 0 | 841 | 0 | -120 | 0 |
| 49.0 | 1 | 0 | 179 | 0 | -10 | 0 |
| 51.4 | 0 | 4 | 0 | 0 | 0 | 0 |
| 52.9 | 2 | 0 | 119 | 0 | -16 | 0 |
| 54.0 | 5 | 0 | 2706 | 0 | -117 | 0 |
| 59.8 | 0 | 0 | 0 | 0 | 0 | 0 |
| 66.1 | 0 | 8 | 0 | 0 | 0 | 0 |
| 68.2 | 0 | 0 | 30 | 0 | -1 | 0 |
| 68.2 | 0 | 1 | 0 | 0 | 0 | 0 |
| 73.6 | 0 | 0 | 2 | 0 | 0 | 0 |
| 77.3 | 0 | 7 | 0 | 0 | 0 | 0 |
| 82.4 | 0 | 17 | 0 | 0 | 0 | 0 |
| 83.0 | 1 | 0 | 8 | 0 | 3 | 0 |
| 84.0 | 3 | 0 | 21 | 0 | 7 | 0 |
| 84.1 | 0 | 16 | 0 | 0 | 0 | 0 |
| 85.0 | 4 | 0 | 5 | 0 | 4 | 0 |
| 85.9 | 0 | 0 | 0 | 0 | 0 | 0 |
| 86.0 | 1 | 0 | 28 | 0 | 6 | 0 |
| 87.5 | 0 | 4 | 0 | 0 | 0 | 0 |
| 89.3 | 17 | 0 | 2 | 0 | -7 | 0 |
| 91.4 | 0 | 6 | 0 | 0 | 0 | 0 |
| 91.6 | 3 | 0 | 0 | 0 | 0 | 0 |
| 95.7 | 0 | 3 | 0 | 0 | 0 | 0 |
| 97.8 | 78 | 0 | 27 | 0 | 45 | 0 |
| 97.9 | 0 | 8 | 0 | 0 | 0 | 0 |
| 98.5 | 165 | 0 | 10 | 0 | -40 | 0 |
| 98.9 | 623 | 0 | 2 | 0 | -31 | 0 |
| 100.1 | 0 | 19 | 0 | 0 | 0 | 0 |
| 101.3 | 0 | 1 | 0 | 0 | 0 | 0 |
| 102.6 | 120 | 0 | 72 | 0 | -93 | 0 |
| 107.9 | 0 | 16 | 0 | 0 | 0 | 0 |
| 109.0 | 0 | 204 | 0 | 0 | 0 | 0 |
| 110.1 | 18 | 0 | 397 | 0 | -85 | 0 |
| 114.1 | 15 | 0 | 32 | 0 | -22 | 0 |
| 117.1 | 47 | 0 | 22810 | 0 | -1033 | 0 |
| 117.8 | 0 | 15456 | 0 | 0 | 0 | 0 |
| 118.1 | 0 | 1001 | 0 | 0 | 0 | 0 |
| 118.1 | 2 | 0 | 1445 | 0 | -50 | 0 |
| 119.8 | 0 | 2477 | 0 | 0 | 0 | 0 |
| 122.5 | 86 | 0 | 4912 | 0 | -649 | 0 |
| 125.1 | 0 | 40 | 0 | 0 | 0 | 0 |
| 126.2 | 52 | 0 | 6059 | 0 | -559 | 0 |
| 131.3 | 0 | 9 | 0 | 0 | 0 | 0 |
| 131.3 | 0 | 0 | 54 | 0 | 3 | 0 |
| 131.5 | 0 | 49 | 0 | 0 | 0 | 0 |
| 131.5 | 0 | 0 | 87 | 0 | -5 | 0 |
| 133.7 | 2 | 0 | 1234 | 0 | -53 | 0 |
| 135.5 | 3 | 0 | 4166 | 0 | 110 | 0 |
| 136.4 | 0 | 0 | 0 | 0 | 0 | 0 |
| 137.9 | 26 | 0 | 1927 | 0 | -224 | 0 |
| 138.1 | 0 | 0 | 0 | 0 | 0 | 0 |
| 142.3 | 0 | 149 | 0 | 0 | 0 | 0 |
| 144.5 | 0 | 222 | 0 | 0 | 0 | 0 |
| 146.5 | 20 | 0 | 2 | 0 | 6 | 0 |
| 146.8 | 0 | 48 | 0 | 0 | 0 | 0 |
| 177.7 | 1 | 0 | 1 | 0 | -1 | 0 |
| 178.6 | 0 | 0 | 79 | 0 | 1 | 0 |
| 178.7 | 0 | 124 | 0 | 0 | 0 | 0 |
| 179.1 | 0 | 226 | 0 | 0 | 0 | 0 |
| 181.3 | 0 | 54 | 0 | 0 | 0 | 0 |
| 184.3 | 16 | 0 | 1 | 0 | -3 | 0 |
| 185.6 | 0 | 1730 | 0 | 0 | 0 | 0 |
| 189.4 | 0 | 1315 | 0 | 0 | 0 | 0 |
| 190.6 | 3 | 0 | 4 | 0 | 3 | 0 |
| 211.2 | 1 | 0 | 925 | 0 | -31 | 0 |
| 212.0 | 0 | 17190 | 0 | 0 | 0 | 0 |
| 214.6 | 53 | 0 | 18152 | 0 | -982 | 0 |
| 216.3 | 0 | 36 | 0 | 0 | 0 | 0 |
| 222.7 | 94 | 0 | 48 | 0 | 67 | 0 |
| 222.8 | 0 | 12 | 0 | 0 | 0 | 0 |
| 227.4 | 7 | 0 | 27 | 0 | -14 | 0 |
| 229.4 | 111 | 0 | 5799 | 0 | 802 | 0 |
| 230.2 | 0 | 602 | 0 | 0 | 0 | 0 |
| 234.1 | 0 | 1137 | 0 | 0 | 0 | 0 |
| 234.2 | 211 | 0 | 27744 | 0 | -2417 | 0 |
| 234.6 | 0 | 7569 | 0 | 0 | 0 | 0 |
| 235.9 | 19 | 0 | 374 | 0 | -85 | 0 |
| 237.2 | 0 | 28768 | 0 | 0 | 0 | 0 |
| 237.9 | 77 | 0 | 3954 | 0 | 553 | 0 |
| 244.0 | 6413 | 0 | 18726 | 0 | 10958 | 0 |
| 250.0 | 0 | 18 | 0 | 0 | 0 | 0 |
| 252.4 | 0 | 1667 | 0 | 0 | 0 | 0 |
| 253.0 | 0 | 15 | 0 | 0 | 0 | 0 |
| 253.2 | 26 | 0 | 412 | 0 | 103 | 0 |
| 254.6 | 0 | 201 | 0 | 0 | 0 | 0 |
| 256.5 | 0 | 1 | 0 | 0 | 0 | 0 |
| 256.7 | 62 | 0 | 522 | 0 | 180 | 0 |
| 261.9 | 61 | 0 | 300 | 0 | 135 | 0 |
| 262.6 | 0 | 103 | 0 | 0 | 0 | 0 |
| 267.1 | 0 | 0 | 0 | 0 | 0 | 0 |
| 268.5 | 93 | 0 | 3 | 0 | 16 | 0 |
| 271.0 | 0 | 7 | 0 | 0 | 0 | 0 |
| 273.2 | 0 | 0 | 0 | 0 | 0 | 0 |
| 273.6 | 0 | 0 | 0 | 0 | 0 | 0 |
| 273.7 | 14 | 0 | 22 | 0 | -17 | 0 |
| 274.0 | 5 | 0 | 1 | 0 | 2 | 0 |
| 274.1 | 0 | 113 | 0 | 0 | 0 | 0 |
| 276.5 | 22 | 0 | 4 | 0 | 10 | 0 |
| 282.8 | 0 | 36 | 0 | 0 | 0 | 0 |
| 282.9 | 28853 | 0 | 763 | 0 | -4692 | 0 |
| 286.7 | 696 | 0 | 13 | 0 | -96 | 0 |
| 286.9 | 0 | 18 | 0 | 0 | 0 | 0 |
| 288.3 | 1105 | 0 | 79 | 0 | -296 | 0 |
| 288.5 | 36 | 0 | 39 | 0 | 38 | 0 |
| 288.6 | 0 | 0 | 0 | 0 | 0 | 0 |
| 290.7 | 41 | 0 | 86 | 0 | -59 | 0 |
| 290.8 | 0 | 0 | 0 | 0 | 0 | 0 |
| 303.2 | 0 | 3 | 0 | 0 | 0 | 0 |
| 337.7 | 0 | 0 | 1 | 0 | 0 | 0 |
| 352.0 | 0 | 7818 | 0 | 0 | 0 | 0 |
| 352.1 | 8803 | 0 | 1421 | 0 | -3537 | 0 |
| 355.3 | 0 | 88 | 0 | 0 | 0 | 0 |
| ε∞ | 2.781 | 2.958 | 3.250 | 0.000 | -0.021 | 0.000 |

Each line is a damped oscillator, which adds S/(ω₀² − ω² − iγω) to ε∞. A harmonic calculation gives no γ, so for drawing and tabulating the curves it is set to 3 cm⁻¹ plus 2% of ω₀, which is a setting and not a result. The peaks' heights rest on that, and their areas don't. With the complex index N = √ε, the reflectivity at normal incidence is |(N − 1)/(N + 1)|² and the absorption coefficient is 4πω Im N, with ω in cm⁻¹. Where a line is strong enough for its longitudinal frequency to lie well above it compared with the damping, the real part of the permittivity along its polarisation is negative over much of the range between the two, so light of that polarisation is strongly reflected there (a reststrahlen band), with a peak reflectivity that depends on the assumed damping. The permittivity has off-diagonal entries, which mix the polarisations, so these curves from its diagonal are approximate.

| cm⁻¹ | ε xx (real, imaginary) | ε yy (real, imaginary) | ε zz (real, imaginary) | Reflectivity along x, y, z (%) | Mean absorption (cm⁻¹) |
| --- | --- | --- | --- | --- | --- |
| 4 | 3.49, 0.00 | 5.65, 0.00 | 9.32, 0.02 | 9.2 16.6 25.7 | 0.0757 |
| 8 | 3.49, 0.00 | 5.66, 0.01 | 9.39, 0.05 | 9.2 16.6 25.8 | 0.341 |
| 12 | 3.50, 0.00 | 5.67, 0.01 | 9.54, 0.11 | 9.2 16.7 26.1 | 1.04 |
| 16 | 3.50, 0.00 | 5.69, 0.05 | 9.86, 0.38 | 9.2 16.7 26.7 | 4.81 |
| 20 | 3.50, 0.01 | 5.67, 0.03 | 9.00, 0.67 | 9.2 16.7 25.1 | 9.95 |
| 24 | 3.51, 0.00 | 5.71, 0.02 | 9.41, 0.21 | 9.2 16.8 25.8 | 4.02 |
| 28 | 3.51, 0.01 | 5.74, 0.02 | 9.78, 0.20 | 9.3 16.9 26.6 | 4.54 |
| 32 | 3.52, 0.01 | 5.77, 0.03 | 10.21, 0.27 | 9.3 17.0 27.4 | 6.83 |
| 36 | 3.53, 0.01 | 5.82, 0.03 | 10.79, 0.47 | 9.3 17.1 28.5 | 12.2 |
| 40 | 3.55, 0.02 | 5.87, 0.04 | 11.68, 0.78 | 9.4 17.3 30.0 | 21.2 |
| 44 | 3.57, 0.04 | 5.92, 0.06 | 13.31, 2.16 | 9.5 17.4 32.9 | 58.6 |
| 48 | 3.51, 0.09 | 5.97, 0.06 | 11.23, 6.02 | 9.3 17.6 33.0 | 182 |
| 52 | 3.53, 0.04 | 6.04, 0.07 | 13.04, 7.93 | 9.3 17.8 36.7 | 235 |
| 56 | 3.52, 0.03 | 6.12, 0.07 | 1.26, 6.67 | 9.3 18.0 32.0 | 395 |
| 60 | 3.55, 0.02 | 6.22, 0.08 | 4.34, 1.57 | 9.4 18.3 14.0 | 98.2 |
| 64 | 3.58, 0.02 | 6.34, 0.10 | 6.13, 0.75 | 9.5 18.6 18.2 | 47.4 |
| 68 | 3.61, 0.02 | 6.45, 0.12 | 7.12, 0.59 | 9.6 18.9 20.8 | 39.8 |
| 72 | 3.64, 0.03 | 6.61, 0.13 | 7.82, 0.44 | 9.8 19.4 22.4 | 32.9 |
| 76 | 3.68, 0.03 | 6.80, 0.16 | 8.48, 0.40 | 9.9 19.9 23.9 | 34.7 |
| 80 | 3.74, 0.05 | 7.02, 0.21 | 9.13, 0.44 | 10.1 20.4 25.3 | 41.7 |
| 84 | 3.82, 0.09 | 7.24, 0.29 | 9.76, 0.57 | 10.4 21.0 26.6 | 58.9 |
| 88 | 3.92, 0.15 | 7.55, 0.30 | 10.40, 0.60 | 10.8 21.8 27.8 | 68.3 |
| 92 | 4.09, 0.26 | 7.99, 0.37 | 11.31, 0.70 | 11.5 22.8 29.4 | 91.0 |
| 96 | 4.43, 0.87 | 8.58, 0.51 | 12.48, 0.97 | 13.2 24.2 31.3 | 172 |
| 100 | 2.93, 1.52 | 9.38, 0.76 | 13.97, 1.41 | 9.8 25.9 33.5 | 311 |
| 104 | 2.76, 0.52 | 10.61, 1.19 | 16.14, 2.20 | 6.6 28.3 36.4 | 266 |
| 108 | 3.04, 0.21 | 12.57, 2.38 | 19.84, 4.15 | 7.4 31.9 40.7 | 388 |
| 112 | 3.19, 0.15 | 15.94, 5.18 | 25.69, 9.84 | 8.0 37.4 46.9 | 768 |
| 116 | 3.29, 0.17 | 18.91, 19.22 | 24.93, 35.24 | 8.4 49.0 58.2 | 2465 |
| 120 | 3.32, 0.17 | -8.03, 19.60 | -5.16, 23.87 | 8.5 62.4 60.8 | 3877 |
| 124 | 3.28, 0.19 | -6.10, 5.36 | -4.22, 16.69 | 8.4 63.9 56.3 | 3113 |
| 128 | 3.27, 0.11 | -2.35, 2.19 | -7.04, 10.97 | 8.3 52.4 60.4 | 2610 |
| 132 | 3.34, 0.06 | -0.31, 1.25 | -1.99, 7.47 | 8.6 24.1 44.1 | 1723 |
| 136 | 3.39, 0.07 | 0.98, 0.81 | -3.99, 9.67 | 8.8 3.4 52.2 | 1760 |
| 140 | 3.40, 0.06 | 1.90, 0.73 | -5.54, 4.50 | 8.8 3.9 64.0 | 1638 |
| 144 | 3.44, 0.05 | 2.31, 0.82 | -3.01, 1.89 | 9.0 5.6 62.7 | 1261 |
| 148 | 3.46, 0.05 | 2.60, 0.53 | -1.18, 1.12 | 9.0 6.0 47.1 | 844 |
| 152 | 3.49, 0.03 | 3.08, 0.36 | 0.07, 0.79 | 9.2 7.7 15.4 | 453 |
| 156 | 3.52, 0.03 | 3.50, 0.31 | 1.01, 0.61 | 9.3 9.3 2.1 | 251 |
| 160 | 3.56, 0.03 | 3.88, 0.29 | 1.76, 0.51 | 9.4 10.8 2.8 | 183 |
| 164 | 3.59, 0.03 | 4.25, 0.30 | 2.40, 0.45 | 9.6 12.1 5.0 | 156 |
| 168 | 3.62, 0.03 | 4.63, 0.34 | 2.96, 0.42 | 9.7 13.4 7.3 | 147 |
| 172 | 3.66, 0.04 | 5.05, 0.42 | 3.49, 0.42 | 9.8 14.9 9.4 | 155 |
| 176 | 3.70, 0.04 | 5.55, 0.66 | 4.00, 0.45 | 10.0 16.5 11.3 | 193 |
| 180 | 3.74, 0.05 | 5.90, 1.09 | 4.45, 0.49 | 10.1 17.9 12.9 | 265 |
| 184 | 3.77, 0.06 | 6.23, 1.90 | 4.97, 0.49 | 10.3 19.6 14.6 | 386 |
| 188 | 3.81, 0.06 | 5.40, 2.27 | 5.55, 0.55 | 10.4 18.2 16.5 | 479 |
| 192 | 3.86, 0.06 | 5.20, 1.51 | 6.21, 0.66 | 10.6 16.4 18.4 | 382 |
| 196 | 3.92, 0.06 | 6.15, 1.13 | 7.01, 0.84 | 10.8 18.6 20.6 | 330 |
| 200 | 3.98, 0.07 | 7.33, 1.39 | 8.03, 1.18 | 11.1 21.7 23.2 | 402 |
| 204 | 4.06, 0.08 | 8.91, 2.36 | 9.46, 1.88 | 11.3 25.8 26.5 | 613 |
| 208 | 4.15, 0.10 | 10.74, 5.62 | 11.48, 3.75 | 11.7 32.0 31.2 | 1222 |
| 212 | 4.24, 0.14 | 5.51, 11.81 | 12.32, 9.27 | 12.0 39.5 37.6 | 2857 |
| 216 | 4.34, 0.18 | 0.82, 5.78 | 3.73, 11.45 | 12.4 30.4 39.8 | 3316 |
| 220 | 4.48, 0.22 | 3.11, 3.07 | 3.91, 5.63 | 12.9 16.3 25.7 | 1898 |
| 224 | 4.62, 0.29 | 5.56, 2.91 | 7.52, 5.22 | 13.4 19.9 27.5 | 1473 |
| 228 | 4.83, 0.40 | 8.24, 4.48 | 10.51, 9.09 | 14.1 27.2 36.1 | 2050 |
| 232 | 5.09, 0.58 | 10.45, 9.71 | 9.06, 16.34 | 15.1 36.9 45.1 | 3599 |
| 236 | 5.42, 0.93 | 3.89, 18.91 | -2.21, 17.51 | 16.3 49.8 54.1 | 6055 |
| 240 | 5.84, 1.86 | -8.22, 12.19 | -3.25, 11.86 | 18.6 62.7 51.5 | 6589 |
| 244 | 4.32, 3.54 | -6.60, 4.87 | -5.78, 12.91 | 19.3 67.4 57.5 | 6817 |
| 248 | 2.85, 1.87 | -4.15, 2.71 | -8.67, 6.62 | 10.9 64.8 69.8 | 6014 |
| 252 | 3.41, 0.94 | -2.93, 2.25 | -6.40, 3.29 | 9.8 58.3 73.3 | 4938 |
| 256 | 3.98, 0.70 | -2.45, 1.46 | -4.75, 2.13 | 11.5 62.3 73.4 | 4325 |
| 260 | 4.51, 0.68 | -1.65, 0.89 | -3.63, 1.44 | 13.3 62.2 73.7 | 3736 |
| 264 | 5.08, 0.80 | -1.03, 0.63 | -2.77, 1.01 | 15.2 57.3 73.8 | 3238 |
| 268 | 5.80, 1.12 | -0.54, 0.47 | -2.03, 0.72 | 17.6 48.3 72.8 | 2770 |
| 272 | 6.79, 1.79 | -0.15, 0.40 | -1.42, 0.57 | 20.8 31.4 68.6 | 2380 |
| 276 | 8.17, 3.55 | 0.14, 0.33 | -0.92, 0.52 | 25.8 15.4 59.8 | 2236 |
| 280 | 8.39, 8.47 | 0.40, 0.27 | -0.53, 0.57 | 33.9 5.5 43.3 | 2747 |
| 284 | 0.14, 11.50 | 0.62, 0.23 | -0.43, 0.61 | 44.3 1.8 37.3 | 3916 |
| 288 | -3.09, 5.64 | 0.81, 0.19 | -0.26, 0.44 | 48.4 0.6 35.7 | 3508 |
| 292 | -2.12, 2.59 | 0.98, 0.17 | -0.04, 0.33 | 47.0 0.2 27.2 | 2646 |
| 296 | -0.97, 1.36 | 1.14, 0.15 | 0.19, 0.24 | 38.6 0.2 13.5 | 1806 |
| 300 | -0.16, 0.83 | 1.28, 0.13 | 0.40, 0.19 | 22.2 0.5 5.3 | 1150 |
| 304 | 0.41, 0.57 | 1.41, 0.12 | 0.58, 0.16 | 6.6 0.8 2.0 | 687 |
| 308 | 0.83, 0.42 | 1.53, 0.12 | 0.74, 0.14 | 1.4 1.2 0.7 | 457 |
| 312 | 1.15, 0.33 | 1.64, 0.11 | 0.88, 0.13 | 0.7 1.6 0.2 | 346 |
| 316 | 1.41, 0.27 | 1.76, 0.11 | 1.01, 0.12 | 1.0 2.0 0.1 | 286 |
| 320 | 1.63, 0.24 | 1.87, 0.12 | 1.13, 0.11 | 1.7 2.4 0.2 | 253 |
| 324 | 1.83, 0.23 | 1.98, 0.13 | 1.24, 0.10 | 2.4 2.9 0.3 | 238 |
| 328 | 2.02, 0.23 | 2.10, 0.15 | 1.35, 0.10 | 3.2 3.4 0.6 | 239 |
| 332 | 2.22, 0.25 | 2.24, 0.18 | 1.45, 0.10 | 4.0 4.0 0.9 | 260 |
| 336 | 2.43, 0.31 | 2.40, 0.25 | 1.55, 0.11 | 4.9 4.8 1.2 | 313 |
| 340 | 2.68, 0.45 | 2.61, 0.38 | 1.65, 0.12 | 6.2 5.8 1.6 | 428 |
| 344 | 2.98, 0.77 | 2.86, 0.67 | 1.75, 0.17 | 7.9 7.3 2.0 | 695 |
| 348 | 3.14, 1.58 | 2.99, 1.40 | 1.83, 0.30 | 10.6 9.6 2.5 | 1366 |
| 352 | 1.99, 2.54 | 1.95, 2.26 | 1.70, 0.45 | 13.4 11.9 2.4 | 2478 |
| 356 | 0.81, 1.58 | 0.90, 1.41 | 1.55, 0.30 | 9.9 8.2 1.5 | 2141 |
| 360 | 0.94, 0.75 | 1.00, 0.67 | 1.62, 0.16 | 3.1 2.4 1.5 | 1121 |
| 364 | 1.21, 0.41 | 1.25, 0.36 | 1.71, 0.10 | 1.1 0.9 1.8 | 588 |
| 368 | 1.43, 0.26 | 1.44, 0.23 | 1.78, 0.08 | 1.1 1.0 2.1 | 358 |
| 372 | 1.58, 0.18 | 1.58, 0.16 | 1.85, 0.06 | 1.4 1.4 2.3 | 246 |
| 376 | 1.70, 0.13 | 1.68, 0.12 | 1.90, 0.05 | 1.8 1.7 2.5 | 183 |
| 380 | 1.79, 0.11 | 1.77, 0.09 | 1.95, 0.05 | 2.1 2.0 2.7 | 145 |
| 384 | 1.87, 0.09 | 1.84, 0.08 | 2.00, 0.04 | 2.4 2.3 2.9 | 119 |
| 388 | 1.93, 0.07 | 1.90, 0.06 | 2.04, 0.04 | 2.7 2.5 3.1 | 101 |
| 392 | 1.99, 0.06 | 1.95, 0.05 | 2.08, 0.04 | 2.9 2.8 3.3 | 87.4 |
| 396 | 2.03, 0.05 | 2.00, 0.05 | 2.11, 0.03 | 3.1 2.9 3.4 | 77.1 |
| 400 | 2.07, 0.05 | 2.04, 0.04 | 2.15, 0.03 | 3.3 3.1 3.6 | 69.0 |
| 404 | 2.11, 0.04 | 2.08, 0.04 | 2.18, 0.03 | 3.4 3.3 3.7 | 62.5 |
| 408 | 2.14, 0.04 | 2.11, 0.03 | 2.21, 0.03 | 3.6 3.4 3.8 | 57.0 |
| 412 | 2.17, 0.03 | 2.14, 0.03 | 2.24, 0.03 | 3.7 3.5 4.0 | 52.5 |
| 416 | 2.20, 0.03 | 2.17, 0.03 | 2.27, 0.02 | 3.8 3.7 4.1 | 48.6 |

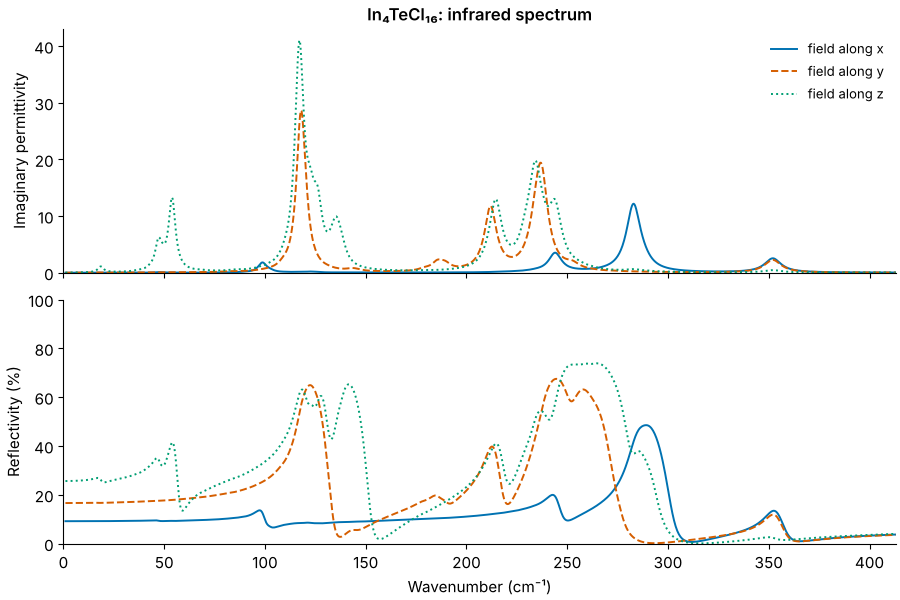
The imaginary permittivity (top) and the reflectivity at normal incidence (bottom) of polymorph S8 of In4TeCl16, for light polarised along each Cartesian axis. Each line has an assumed width of 3 cm⁻¹ plus 2% of its frequency.

Without damping, the widest bands of negative permittivity are 289–302 cm⁻¹ along x; 253–272 cm⁻¹ along y; 244–281 cm⁻¹ along z. Each ends at any break, even a weak mode's, so the whole band can be much wider.

## Error bars

The whole strength is 3293 ± 116 km/mol per formula unit. Worked out again, it changes by 115.8 with the Born charges raised by the program's estimate of their error.

The error bars are numerical, and rounded up. They leave out the functional's own error, which is usually the larger, and all effects of temperature.

## Limits

Widths are assumed. Overtones, combinations, free carriers and the shifts that a powder's grains cause are left out.
